# The orderings of Ba5MgZnFeAgBr18 on framework F3

The nominal charges in Ba5MgZnFeAgBr18 are Ba +2, Mg +2, Zn +2, Fe +2, Ag +2 and Br -1. This lists ways in which its elements can be arranged on one framework, each relaxed, atoms and cell together. These energies come from a learned interatomic potential, not from DFT, and are for static structures at zero pressure.

Framework F3 was taken from state S14. In its cell of 54 atoms, Mg, Fe, Zn and Ag share sites, which gives 2520 arrangements. With the shared sites taken as alike it has space group P1, and 2 symmetry operations map the cell on itself. Symmetry leaves 1272 distinct ones, and all were relaxed. In 2 the atoms left the framework as they relaxed.

The mean cell, in Å and degrees: a 11.976, b 12.555, c 12.655, α 74.9, β 112.1, γ 108.9
Its other atoms, in fractional coordinates:
Ba 0.504 0.410 0.436
Ba 0.463 0.219 0.886
Ba 0.485 0.833 0.147
Ba 0.720 0.976 0.489
Ba 0.920 0.133 0.159
Ba 0.006 0.909 0.938
Ba 0.963 0.719 0.382
Ba 0.979 0.335 0.650
Ba 0.218 0.475 0.988
Ba 0.417 0.632 0.658
Br 0.302 0.027 0.041
Br 0.679 0.243 0.448
Br 0.722 0.197 0.874
Br 0.261 0.411 0.501
Br 0.782 0.889 0.302
Br 0.668 0.586 0.233
Br 0.687 0.421 0.032
Br 0.656 0.134 0.173
Br 0.437 0.968 0.338
Br 0.584 0.704 0.487
Br 0.736 0.713 0.824
Br 0.586 0.453 0.710
Br 0.934 0.680 0.120
Br 0.030 0.407 0.145
Br 0.937 0.448 0.373
Br 0.979 0.154 0.440
Br 0.854 0.073 0.728
Br 0.431 0.306 0.154
Br 0.801 0.528 0.540
Br 0.182 0.742 0.946
Br 0.224 0.700 0.376
Br 0.760 0.905 0.006
Br 0.278 0.387 0.800
Br 0.168 0.081 0.737
Br 0.187 0.918 0.534
Br 0.152 0.631 0.672
Br 0.932 0.474 0.839
Br 0.079 0.205 0.982
Br 0.236 0.211 0.324
Br 0.085 0.952 0.210
Br 0.426 0.183 0.620
Br 0.529 0.909 0.643
Br 0.439 0.949 0.872
Br 0.475 0.652 0.937
Br 0.354 0.575 0.226
Br 0.932 0.805 0.657
The shared sites:
1 0.296 0.094 0.213
2 0.698 0.628 0.033
3 0.680 0.328 0.238
4 0.141 0.513 0.310
5 0.792 0.595 0.708
6 0.196 0.126 0.537
7 0.179 0.826 0.738
8 0.644 0.009 0.812

Each line gives the elements on the shared sites in that order, the space group before relaxing if it isn't P1, the number of arrangements that symmetry makes the same as this one, the relaxed volume in Å³/atom, and the energy in meV per atom above the lowest state of Ba5MgZnFeAgBr18 that the search found. These are the 100 lowest of the 1272, in no order.

Mg Mg Ag Fe Fe Zn Ag Zn, ×2, 30.30, +7.3
Fe Fe Ag Mg Ag Zn Zn Mg, ×2, 30.53, +10.7
Fe Zn Ag Fe Mg Ag Zn Mg, ×2, 30.66, +11.1
Mg Mg Ag Fe Zn Fe Ag Zn, ×2, 30.33, +6.8
Mg Fe Ag Mg Zn Zn Ag Fe, ×2, 30.90, +5.0
Fe Mg Ag Zn Ag Mg Fe Zn, ×2, 30.70, +9.9
Mg Fe Ag Fe Mg Zn Ag Zn, ×2, 30.43, +8.3
Zn Fe Ag Mg Zn Fe Ag Mg, ×1, 30.60, +8.5
Mg Fe Ag Fe Ag Zn Mg Zn, ×2, 30.63, +13.1
Zn Mg Ag Zn Mg Fe Ag Fe, ×2, 30.47, +8.2
Ag Fe Ag Zn Mg Fe Zn Mg, ×2, 30.63, +13.0
Fe Mg Ag Fe Zn Ag Zn Mg, ×2, 30.36, +10.4
Mg Zn Ag Mg Fe Ag Zn Fe, ×2, 30.56, +12.8
Fe Zn Ag Fe Ag Zn Mg Mg, ×2, 30.30, +13.1
Fe Ag Ag Mg Fe Zn Zn Mg, ×2, 30.46, +10.3
Zn Fe Ag Mg Fe Zn Ag Mg, ×2, 30.18, +9.2
Fe Mg Ag Zn Mg Fe Ag Zn, ×2, 30.38, +3.3
Fe Mg Ag Fe Zn Zn Ag Mg, ×2, 30.23, +6.7
Mg Zn Ag Mg Fe Zn Ag Fe, ×2, 30.22, +7.2
Ag Mg Fe Zn Mg Fe Ag Zn, ×2, 30.83, +12.3
Fe Mg Zn Mg Fe Ag Ag Zn, ×2, 30.59, +8.6
Mg Mg Ag Zn Fe Fe Ag Zn, ×2, 30.41, +5.4
Fe Mg Ag Zn Zn Ag Fe Mg, ×2, 30.48, +8.7
Fe Zn Ag Mg Mg Zn Ag Fe, ×2, 30.26, +9.1
Fe Fe Ag Mg Zn Mg Ag Zn, ×2, 30.44, +5.5
Zn Mg Ag Fe Fe Mg Ag Zn, ×2, 30.30, +7.4
Fe Fe Ag Zn Ag Zn Mg Mg, ×2, 30.34, +11.2
Fe Mg Ag Fe Ag Zn Mg Zn, ×2, 30.36, +10.2
Zn Fe Ag Fe Mg Mg Ag Zn, ×2, 30.39, +9.1
Fe Zn Ag Mg Mg Ag Zn Fe, ×2, 30.23, +11.7
Mg Fe Ag Zn Mg Fe Ag Zn, ×1, 30.59, +3.0
Fe Mg Ag Zn Fe Zn Ag Mg, ×2, 30.32, +2.7
Fe Ag Mg Mg Zn Ag Fe Zn, ×2, 30.77, +11.4, left the framework
Fe Mg Zn Zn Mg Ag Ag Fe, ×2, 30.54, +12.3
Zn Fe Ag Mg Mg Fe Ag Zn, ×2, 30.31, +8.4
Zn Mg Ag Fe Mg Zn Ag Fe, ×2, 30.33, +10.1
Fe Fe Ag Zn Mg Ag Zn Mg, ×2, 30.47, +10.4
Fe Mg Ag Mg Zn Ag Zn Fe, ×2, 30.35, +7.2
Fe Fe Ag Mg Zn Ag Mg Zn, ×2, 30.69, +10.5
Fe Mg Ag Fe Mg Zn Ag Zn, ×2, 30.29, +4.6
Zn Mg Ag Mg Fe Fe Ag Zn, ×2, 30.38, +5.2
Fe Mg Ag Fe Ag Mg Zn Zn, ×2, 30.48, +9.6
Fe Ag Ag Zn Fe Zn Mg Mg, ×2, 30.48, +9.4
Ag Mg Zn Mg Fe Fe Ag Zn, ×2, 30.45, +8.8
Fe Mg Ag Mg Zn Zn Ag Fe, ×2, 30.30, +9.2
Fe Zn Ag Fe Zn Ag Mg Mg, ×2, 30.22, +12.8
Fe Zn Zn Mg Mg Ag Ag Fe, ×2, 30.70, +11.8
Mg Ag Ag Mg Fe Zn Zn Fe, ×2, 30.96, +11.7
Ag Zn Ag Fe Mg Fe Mg Zn, ×2, 30.79, +11.2
Fe Mg Ag Zn Fe Mg Ag Zn, ×1, 30.50, 0.0
Fe Zn Ag Mg Fe Zn Ag Mg, ×1, 30.25, +4.7
Mg Fe Ag Mg Zn Fe Ag Zn, ×2, 30.62, +5.6
Mg Mg Ag Fe Zn Zn Ag Fe, ×2, 30.33, +10.4
Fe Mg Ag Fe Ag Zn Zn Mg, ×2, 30.53, +9.4
Fe Zn Ag Mg Fe Ag Zn Mg, ×2, 30.55, +8.6
Fe Ag Ag Zn Fe Mg Mg Zn, ×2, 30.41, +7.7
Mg Fe Ag Mg Fe Zn Ag Zn, ×2, 30.34, +6.2
Fe Mg Ag Ag Fe Mg Zn Zn, ×2, 30.73, +11.2
Zn Mg Ag Fe Fe Zn Ag Mg, ×2, 30.40, +8.8
Fe Fe Ag Zn Ag Mg Mg Zn, ×2, 30.33, +9.3
Fe Mg Zn Zn Fe Ag Ag Mg, ×2, 30.55, +6.9
Fe Zn Ag Mg Zn Ag Fe Mg, ×2, 30.44, +12.8
Mg Zn Ag Mg Fe Fe Ag Zn, ×2, 30.39, +5.2
Fe Fe Ag Mg Zn Zn Ag Mg, ×2, 30.52, +4.5
Fe Mg Ag Zn Mg Zn Ag Fe, ×2, 30.41, +6.3
Fe Ag Zn Zn Fe Ag Mg Mg, ×2, 30.82, +11.6
Mg Zn Ag Fe Mg Zn Ag Fe, ×1, 30.51, +8.9
Mg Fe Ag Mg Ag Zn Zn Fe, ×2, 30.90, +12.1
Fe Fe Ag Mg Zn Ag Zn Mg, ×2, 30.67, +10.4
Zn Fe Ag Fe Mg Zn Ag Mg, ×2, 30.27, +11.9
Fe Mg Ag Zn Mg Ag Zn Fe, ×2, 30.30, +9.2
Zn Mg Ag Fe Zn Fe Ag Mg, ×2, 30.47, +9.4
Fe Fe Ag Zn Mg Ag Mg Zn, ×2, 30.42, +10.4
Fe Mg Zn Fe Mg Ag Ag Zn, ×2, 30.64, +12.5
Mg Fe Ag Zn Mg Zn Ag Fe, ×2, 30.57, +5.5
Fe Zn Ag Fe Mg Ag Mg Zn, ×2, 30.35, +10.6
Zn Zn Ag Mg Mg Fe Ag Fe, ×2, 30.58, +9.4
Zn Mg Ag Fe Zn Mg Ag Fe, ×1, 30.28, +11.0
Fe Fe Ag Mg Ag Zn Mg Zn, ×2, 30.37, +11.3
Fe Mg Ag Mg Zn Ag Fe Zn, ×2, 30.48, +8.6
Fe Mg Ag Fe Zn Mg Ag Zn, ×2, 30.35, +6.0
Fe Zn Ag Mg Mg Fe Ag Zn, ×2, 30.22, +7.3
Mg Mg Ag Zn Fe Zn Ag Fe, ×2, 30.36, +6.6
Fe Zn Ag Fe Ag Mg Mg Zn, ×2, 30.37, +11.7
Fe Zn Ag Zn Fe Ag Mg Mg, ×2, 30.34, +10.0
Zn Fe Ag Mg Fe Mg Ag Zn, ×2, 30.22, +6.3
Zn Mg Ag Mg Fe Zn Ag Fe, ×2, 30.57, +7.1
Fe Mg Ag Mg Zn Fe Ag Zn, ×2, 30.25, +6.2
Fe Fe Ag Mg Mg Zn Ag Zn, ×2, 30.44, +5.9
Fe Ag Ag Mg Fe Zn Mg Zn, ×2, 30.34, +8.8
Fe Mg Ag Fe Zn Ag Mg Zn, ×2, 30.34, +10.3
Zn Mg Ag Mg Zn Fe Ag Fe, ×2, 30.27, +12.1
Fe Mg Ag Mg Fe Zn Ag Zn, ×2, 30.33, +2.4
Fe Ag Zn Mg Fe Ag Zn Mg, ×1, 30.77, +10.9
Ag Mg Zn Fe Mg Fe Ag Zn, ×2, 30.70, +9.1
Ag Fe Ag Zn Mg Fe Mg Zn, ×2, 30.56, +9.5
Zn Mg Ag Fe Mg Fe Ag Zn, ×2, 30.66, +4.8
Zn Fe Ag Mg Mg Zn Ag Fe, ×2, 30.46, +9.8
Fe Fe Ag Zn Zn Ag Mg Mg, ×2, 30.62, +9.4
Fe Mg Zn Fe Zn Ag Ag Mg, ×2, 30.62, +13.1

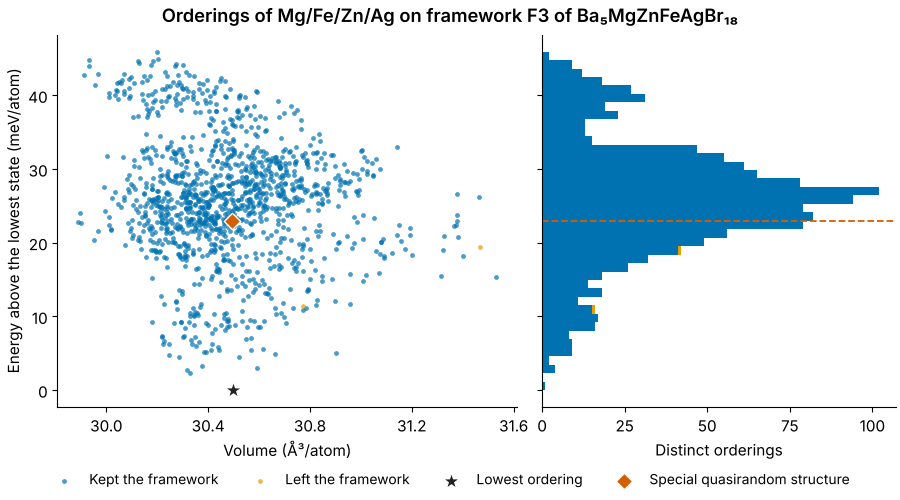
The 1,272 distinct orderings of Mg/Fe/Zn/Ag in the 54-atom cell of framework F3 lie from 0.0 to +45.9 meV/atom once relaxed. The special quasirandom structure lies at +22.9. The mean over all arrangements is +25.7. In 2 the atoms left the framework.
